# Inelastic neutron scattering: AlAg10B5Se6S8, polymorph F1

The nominal charges in AlAg10B5Se6S8 are Al +3, Ag +1, B +3, Se -2 and S -2.

The phonons here are calculated in the learned interatomic potential that was used for the structure search.

A neutron that creates a phonon loses that phonon's energy, so the scattering at each momentum transfer Q maps the spectrum. For one mode of angular frequency ω and eigenvector e, the strength is |Σ b·exp(−Q·U·Q/2)·(Q·e)/√m|²·(n + 1)·ħ/(2ω). Σ runs over the primitive cell's N atoms, b is the natural element's coherent scattering length in pymatgen's table, U the atom's mean square displacement, m its mass and n the mode's occupation. The dynamical matrix is taken at Q with the atoms' positions in its phases, so e already holds the phase factor through which the atoms interfere. S(Q, E) is the sum of the strengths in an energy bin, averaged over the directions of Q, and divided by N and by the bin's width. Modes under 0.1 THz are left out.

Polymorph F1 is an ensemble of orderings. This covers ordering F1-1 (P1, 30 atoms) and ordering F1-5 (P1, 30 atoms), which stand for 94% and 6% of its weight at 300 K, each for itself and for any uncalculated orderings that are assigned to it.

## Ordering F1-1

The phonons are the learned potential's, from a supercell of 1950 atoms. In each of 40 shells of Q, 0.25 1/Å thick, 100 vectors were drawn at random. The table gives S(Q, E) in thousandths of fm² per meV and atom, averaged over ranges of Q in 1/Å. Empty rows are skipped. Below the optical modes the scattering comes from few of the vectors, and is the least sure. Warming fills the low modes, but its thermal factor also weakens every one-phonon line, so the warm spectrum can lie under the cold one at high energies.

| Energy (meV) | 20 K, Q 0 to 2 | 20 K, Q 2 to 4 | 20 K, Q 4 to 6 | 20 K, Q 6 to 8 | 20 K, Q 8 to 10 | 300 K, Q 2 to 10 |
| --- | --- | --- | --- | --- | --- | --- |
| 0.0 to 2.6 | 6.4 | 68.3 | 153.7 | 217.3 | 301.7 | 432.4 |
| 2.6 to 5.2 | 5.4 | 74.1 | 188.4 | 331.2 | 467.4 | 534.4 |
| 5.2 to 7.8 | 4.2 | 52.8 | 131.5 | 223.7 | 327.5 | 267.4 |
| 7.8 to 10.4 | 2.5 | 27.8 | 66.8 | 119.4 | 172.3 | 116.0 |
| 10.4 to 13.0 | 1.9 | 17.8 | 43.4 | 78.2 | 115.2 | 74.3 |
| 13.0 to 15.7 | 1.7 | 12.3 | 31.9 | 61.1 | 88.9 | 54.5 |
| 15.7 to 18.3 | 2.2 | 15.0 | 36.5 | 70.9 | 102.3 | 55.9 |
| 18.3 to 20.9 | 2.4 | 12.8 | 33.3 | 61.8 | 93.8 | 43.0 |
| 20.9 to 23.5 | 1.7 | 8.2 | 22.3 | 41.2 | 64.1 | 26.3 |
| 23.5 to 26.1 | 2.0 | 8.9 | 25.6 | 47.5 | 69.6 | 30.6 |
| 26.1 to 28.7 | 0.7 | 4.4 | 11.8 | 21.9 | 32.2 | 14.6 |
| 28.7 to 31.3 | 0.6 | 4.1 | 10.7 | 20.5 | 28.4 | 12.3 |
| 31.3 to 33.9 | 0.3 | 2.3 | 6.1 | 11.1 | 15.3 | 6.4 |
| 33.9 to 36.5 | 0.3 | 2.5 | 6.3 | 11.7 | 16.8 | 7.7 |
| 36.5 to 39.1 | 0.1 | 0.9 | 2.1 | 4.4 | 5.4 | 2.6 |
| 39.1 to 41.7 | 0.2 | 1.2 | 3.2 | 6.5 | 9.1 | 3.7 |
| 41.7 to 44.4 | 0.4 | 2.1 | 5.9 | 10.7 | 14.6 | 5.8 |
| 44.4 to 47.0 | 0.6 | 4.9 | 12.3 | 22.6 | 30.6 | 12.7 |
| 47.0 to 49.6 | 0.4 | 2.3 | 6.0 | 11.1 | 15.0 | 6.3 |
| 49.6 to 52.2 | 0.7 | 5.2 | 13.3 | 24.2 | 32.5 | 13.0 |
| 52.2 to 54.8 | 0.1 | 0.8 | 1.8 | 3.3 | 4.4 | 1.8 |
| 54.8 to 57.4 | 0.0 | 0.2 | 0.4 | 0.7 | 1.1 | 0.4 |
| 57.4 to 60.0 | 0.1 | 0.6 | 1.9 | 3.0 | 4.4 | 1.7 |
| 60.0 to 62.6 | 0.1 | 0.5 | 1.2 | 2.3 | 3.5 | 1.3 |
| 75.7 to 78.3 | 0.4 | 2.3 | 6.4 | 11.0 | 15.5 | 6.1 |
| 78.3 to 80.9 | 0.4 | 2.3 | 5.8 | 9.9 | 16.1 | 6.1 |
| 80.9 to 83.5 | 0.7 | 4.3 | 11.7 | 20.5 | 29.9 | 11.8 |
| 86.1 to 88.7 | 0.3 | 2.0 | 5.2 | 8.3 | 14.0 | 5.2 |
| 91.3 to 93.9 | 0.7 | 3.9 | 10.4 | 17.3 | 26.7 | 9.0 |
| 101.7 to 104.4 | 0.3 | 1.8 | 4.6 | 7.8 | 11.7 | 4.5 |
| 107.0 to 109.6 | 0.4 | 2.5 | 6.2 | 10.8 | 17.8 | 6.0 |
| 109.6 to 112.2 | 0.1 | 0.8 | 2.1 | 3.4 | 5.7 | 1.8 |
| 114.8 to 117.4 | 0.1 | 0.7 | 1.8 | 3.5 | 5.6 | 1.8 |
| 117.4 to 120.0 | 0.2 | 1.4 | 3.0 | 5.6 | 8.6 | 3.0 |
| 120.0 to 122.6 | 0.2 | 1.0 | 2.7 | 5.1 | 7.3 | 2.6 |

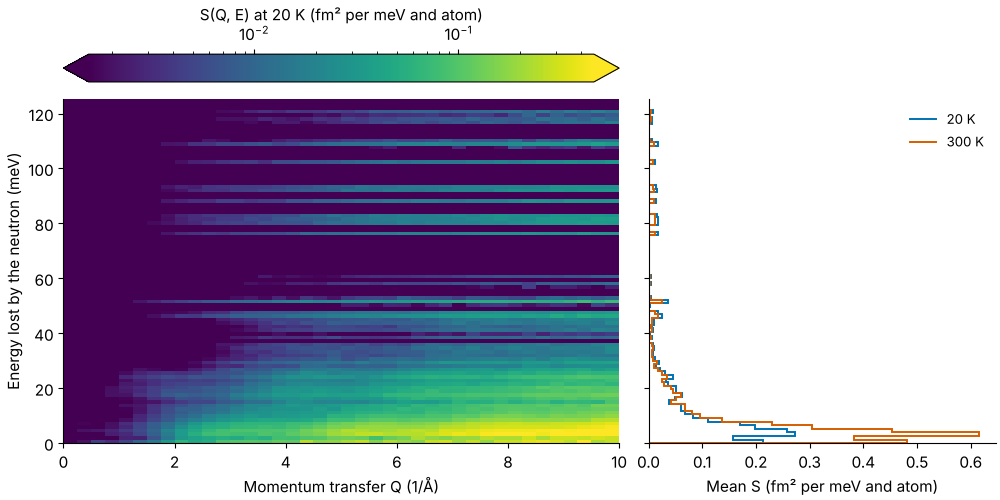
The coherent one-phonon scattering by a powder of ordering F1-1 at 20 K (left, on a logarithmic scale), and its mean over Q from 2 to 10 1/Å at two temperatures (right). The speckle comes from sampling 100 vectors in each shell of Q.

These are the peaks of the mean spectrum at 20 K. A peak is a bin, 1.30 meV wide, that stands over three combined standard errors above the dip between it and any higher one. The search starts after the first bin that lies wholly above 0.1 THz, and at most the ten highest are listed.

| Energy (meV) | THz | S (fm² per meV and atom) | Standard error of S over ten batches of directions |
| --- | --- | --- | --- |
| 3.3 | 0.79 | 0.2731 | ±0.0034 |
| 17.6 | 4.26 | 0.0632 | ±0.0008 |
| 24.1 | 5.84 | 0.0447 | ±0.0006 |
| 29.4 | 7.10 | 0.0201 | ±0.0004 |
| 46.3 | 11.20 | 0.0253 | ±0.0004 |
| 51.5 | 12.46 | 0.0356 | ±0.0005 |
| 76.3 | 18.45 | 0.0176 | ±0.0003 |
| 80.2 | 19.40 | 0.0170 | ±0.0003 |
| 92.0 | 22.24 | 0.0154 | ±0.0002 |
| 108.9 | 26.34 | 0.0168 | ±0.0005 |

## Ordering F1-5

The phonons are the learned potential's, from a supercell of 1950 atoms. In each of 40 shells of Q, 0.25 1/Å thick, 100 vectors were drawn at random. The table gives S(Q, E) in thousandths of fm² per meV and atom, averaged over ranges of Q in 1/Å. Empty rows are skipped. Below the optical modes the scattering comes from few of the vectors, and is the least sure. Warming fills the low modes, but its thermal factor also weakens every one-phonon line, so the warm spectrum can lie under the cold one at high energies.

| Energy (meV) | 20 K, Q 0 to 2 | 20 K, Q 2 to 4 | 20 K, Q 4 to 6 | 20 K, Q 6 to 8 | 20 K, Q 8 to 10 | 300 K, Q 2 to 10 |
| --- | --- | --- | --- | --- | --- | --- |
| 0.0 to 2.6 | 1.8 | 36.9 | 72.8 | 127.1 | 194.1 | 336.4 |
| 2.6 to 5.2 | 5.9 | 78.5 | 199.0 | 356.1 | 508.3 | 593.4 |
| 5.2 to 7.8 | 4.5 | 54.7 | 136.2 | 237.7 | 351.4 | 307.6 |
| 7.8 to 10.4 | 2.6 | 28.3 | 68.1 | 121.9 | 177.9 | 131.0 |
| 10.4 to 13.1 | 1.7 | 15.2 | 37.0 | 67.3 | 99.7 | 69.2 |
| 13.1 to 15.7 | 2.2 | 15.6 | 40.3 | 76.5 | 110.0 | 69.9 |
| 15.7 to 18.3 | 2.0 | 13.9 | 34.4 | 67.3 | 98.7 | 57.3 |
| 18.3 to 20.9 | 2.0 | 11.6 | 30.2 | 56.8 | 84.0 | 42.1 |
| 20.9 to 23.5 | 2.0 | 10.0 | 26.9 | 49.2 | 78.3 | 35.0 |
| 23.5 to 26.1 | 1.6 | 7.4 | 21.4 | 39.6 | 59.6 | 27.0 |
| 26.1 to 28.7 | 1.1 | 6.2 | 16.4 | 32.0 | 44.5 | 21.4 |
| 28.7 to 31.3 | 0.5 | 2.6 | 7.0 | 13.6 | 19.2 | 8.5 |
| 31.3 to 34.0 | 0.2 | 1.5 | 3.9 | 7.2 | 9.6 | 4.8 |
| 34.0 to 36.6 | 0.4 | 3.4 | 8.3 | 15.5 | 22.7 | 10.2 |
| 36.6 to 39.2 | 0.1 | 0.9 | 2.1 | 4.2 | 5.4 | 2.7 |
| 39.2 to 41.8 | 0.2 | 1.3 | 3.2 | 6.8 | 9.2 | 4.0 |
| 41.8 to 44.4 | 0.3 | 1.8 | 5.1 | 9.6 | 13.3 | 5.6 |
| 44.4 to 47.0 | 1.0 | 6.7 | 17.2 | 30.9 | 42.7 | 18.5 |
| 47.0 to 49.6 | 0.2 | 1.3 | 3.6 | 6.5 | 8.4 | 3.7 |
| 49.6 to 52.2 | 0.4 | 3.2 | 8.0 | 14.6 | 19.7 | 8.4 |
| 52.2 to 54.9 | 0.3 | 2.1 | 5.0 | 9.4 | 12.6 | 5.3 |
| 54.9 to 57.5 | 0.1 | 0.4 | 1.0 | 1.8 | 3.1 | 1.2 |
| 57.5 to 60.1 | 0.1 | 0.4 | 1.2 | 1.9 | 2.4 | 1.1 |
| 60.1 to 62.7 | 0.1 | 0.5 | 1.2 | 2.3 | 3.4 | 1.3 |
| 75.8 to 78.4 | 0.4 | 2.3 | 6.4 | 11.0 | 15.5 | 6.3 |
| 78.4 to 81.0 | 0.4 | 2.3 | 5.8 | 9.9 | 16.2 | 6.2 |
| 81.0 to 83.6 | 0.7 | 4.3 | 11.8 | 20.6 | 30.0 | 12.0 |
| 86.2 to 88.8 | 0.3 | 2.0 | 5.2 | 8.3 | 14.1 | 5.4 |
| 91.4 to 94.0 | 0.3 | 2.0 | 5.4 | 8.8 | 14.8 | 5.6 |
| 96.7 to 99.3 | 0.3 | 2.0 | 5.1 | 8.1 | 14.0 | 4.6 |
| 99.3 to 101.9 | 0.3 | 1.7 | 4.6 | 8.3 | 12.0 | 4.2 |
| 101.9 to 104.5 | 0.1 | 1.0 | 2.4 | 4.4 | 7.0 | 2.4 |
| 104.5 to 107.1 | 0.1 | 0.7 | 2.1 | 3.2 | 4.2 | 1.7 |
| 107.1 to 109.7 | 0.3 | 1.7 | 4.2 | 7.1 | 11.8 | 4.4 |
| 114.9 to 117.6 | 0.3 | 1.6 | 3.8 | 7.3 | 10.8 | 3.8 |
| 117.6 to 120.2 | 0.1 | 0.5 | 1.3 | 2.3 | 4.4 | 1.4 |
| 120.2 to 122.8 | 0.2 | 1.0 | 2.5 | 4.6 | 6.6 | 2.5 |

These are the peaks of the mean spectrum at 20 K. A peak is a bin, 1.31 meV wide, that stands over three combined standard errors above the dip between it and any higher one. The search starts after the first bin that lies wholly above 0.1 THz, and at most the ten highest are listed.

| Energy (meV) | THz | S (fm² per meV and atom) | Standard error of S over ten batches of directions |
| --- | --- | --- | --- |
| 3.3 | 0.79 | 0.2927 | ±0.0034 |
| 13.7 | 3.32 | 0.0647 | ±0.0008 |
| 17.6 | 4.26 | 0.0560 | ±0.0004 |
| 46.4 | 11.21 | 0.0305 | ±0.0005 |
| 52.9 | 12.79 | 0.0145 | ±0.0003 |
| 76.4 | 18.48 | 0.0176 | ±0.0003 |
| 81.6 | 19.74 | 0.0310 | ±0.0002 |
| 88.2 | 21.32 | 0.0148 | ±0.0003 |
| 92.1 | 22.27 | 0.0155 | ±0.0003 |
| 97.3 | 23.53 | 0.0146 | ±0.0003 |

## Limits

As a test, six supercells were drawn from the harmonic phonons' own distribution of displacements, with zero-point motion. This is the rms force that the harmonic constants miss in them, as a share of the whole, at the first of 100, 300 and 600 K where it passes 40%. The test's supercell is smaller than the phonons', and has harmonic constants of its own. A large share need not shift an element's mean frequency much.

| T (K) | All atoms of ordering F1-1 | B | Al | S | Se | Ag |
| --- | --- | --- | --- | --- | --- | --- |
| 300 | 33% | 22% | 23% | 31% | 31% | 56% |
| 600 | 54% | 28% | 32% | 45% | 46% | 80% |

| T (K) | All atoms of ordering F1-5 | B | Al | S | Se | Ag |
| --- | --- | --- | --- | --- | --- | --- |
| 300 | 30% | 22% | 25% | 28% | 31% | 50% |
| 600 | 46% | 27% | 35% | 35% | 54% | 71% |

The bars cover the sampling alone. Incoherent scattering, absorption, scattering by several phonons and the modes' widths are left out, as is which Q and E an instrument can reach. With the force constants interpolated between the supercell's own wave vectors, ordering F1-1 has imaginary modes down to 0.03i THz, which are left out of any sum that meets them. They may be artefacts of that interpolation. In ordering F1-1 54% of the rms force at 600 K isn't harmonic, so its values at that temperature and above are rough. For Ag in ordering F1-1 56% of the rms force isn't harmonic at 300 K, so that element's motion is rough from there. In ordering F1-5 46% of the rms force at 600 K isn't harmonic, so its values at that temperature and above are rough. For Ag in ordering F1-5 50% of the rms force isn't harmonic at 300 K, so that element's motion is rough from there. No separate long-range electric term is added to the phonons, so the splitting of longitudinal from transverse optical modes is missing at Γ and rough near it. Neutrons are strongly absorbed by natural B, and that absorption is left out.

Further known sources of error: the form of the fit or interpolation.
